# Powder patterns and thermal motion: K2Tl2Ag2Sn9Au3Cl27, polymorph S6

DFT here is VASP in r²SCAN+rVV10.

The nominal charges in K2Tl2Ag2Sn9Au3Cl27 are K +1, Tl +1, Ag +1, Sn +2, Au +1 and Cl -1.

The phonons here are calculated in the learned interatomic potential that was used for the structure search.

A powder pattern is how a laboratory would recognise the phase. The lines' places follow from the cell by Bragg's law, λ = 2d sin θ, and their strengths from the structure factor F = Σ f·exp(−2π² g·U·g)·exp(2πi g·r), summed over the atoms. Here g is the reciprocal vector of length 1/d, r an atom's place, U its tensor of mean square displacements, and f its scattering strength. For X-rays f starts at the atomic number and falls with sin θ/λ, and for neutrons it's a fixed length, which doesn't grow with the atomic number. Both come from standard tables for neutral, natural atoms. The wavelength is set to λ = 1.5406 Å (copper Kα₁) throughout.

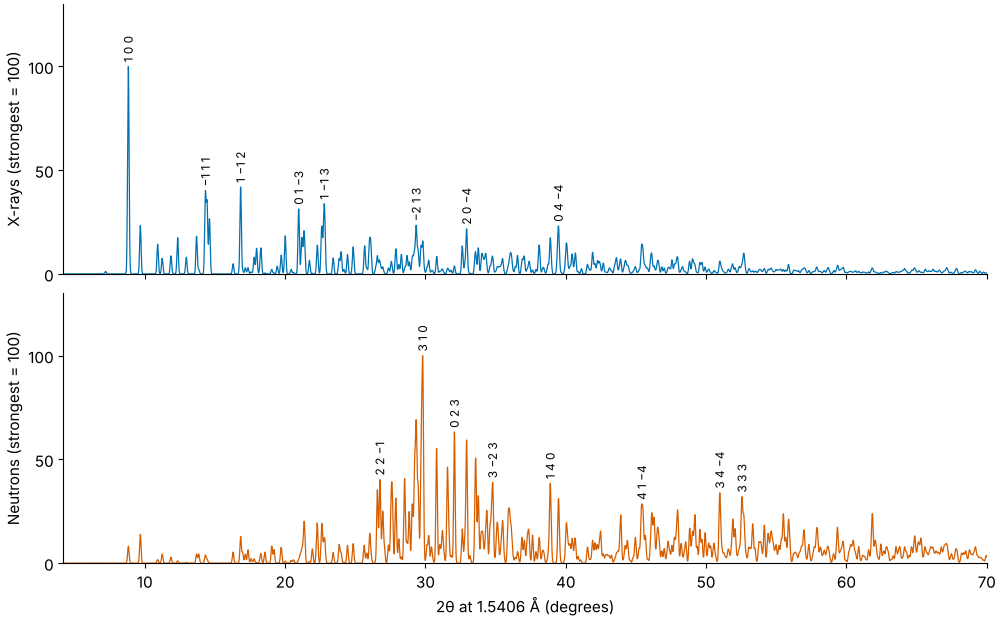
The calculated powder pattern of S6, for X-rays (top) and neutrons (bottom). Lines are given a full width of 0.12°, and some strong peaks are labelled, in the conventional cell of S6, by the reflection that adds the most at their top.

## Polymorph S6

DFT's static cell, in P1, has a = 10.208, b = 10.571 and c = 12.808 Å, with α = 106.2°, β = 91.7° and γ = 100.2°. No thermal expansion could be calculated for it, so that cell is used, and a warm sample's lines would shift.

### Thermal motion

An atom of mass m has U = Σ E·e·e*/(m·ω²), averaged over the mesh's wave vectors and summed over the branches, where E is a mode's energy with its zero-point part and e the atom's part of its eigenvector. These come from the learned potential's harmonic phonons, on a mesh of 8×8×6. A finite mesh misses a little of the longest waves' motion. At 300 K the distinct sites have the following, in Å², with B = 8π²U for the mean.

| Element and Wyckoff letter | x | y | z | Least U | Middle | Greatest | Mean U | B |
| --- | --- | --- | --- | --- | --- | --- | --- | --- |
| Cl a | 0.5651 | 0.0824 | 0.9383 | 0.0240 | 0.0461 | 0.0534 | 0.0412 | 3.25 |
| Cl a | 0.8096 | 0.8817 | 0.9217 | 0.0254 | 0.0347 | 0.0576 | 0.0392 | 3.10 |
| Cl a | 0.7076 | 0.0415 | 0.1794 | 0.0249 | 0.0444 | 0.0579 | 0.0424 | 3.35 |
| Cl a | 0.5896 | 0.3639 | 0.2428 | 0.0286 | 0.0408 | 0.0839 | 0.0511 | 4.03 |
| Cl a | 0.9639 | 0.3469 | 0.3096 | 0.0282 | 0.0308 | 0.0610 | 0.0400 | 3.16 |
| Cl a | 0.9506 | 0.1660 | 0.5056 | 0.0277 | 0.0383 | 0.0630 | 0.0430 | 3.40 |
| Cl a | 0.1131 | 0.5246 | 0.5717 | 0.0294 | 0.0503 | 0.0616 | 0.0471 | 3.72 |
| Cl a | 0.1423 | 0.9213 | 0.5706 | 0.0311 | 0.0365 | 0.0684 | 0.0453 | 3.58 |
| Cl a | 0.1970 | 0.9108 | 0.8499 | 0.0271 | 0.0379 | 0.0448 | 0.0366 | 2.89 |
| Cl a | 0.4769 | 0.6629 | 0.4214 | 0.0229 | 0.0451 | 0.0567 | 0.0416 | 3.28 |
| Cl a | 0.6793 | 0.9258 | 0.6183 | 0.0216 | 0.0406 | 0.0649 | 0.0424 | 3.35 |
| Cl a | 0.4221 | 0.7280 | 0.7103 | 0.0267 | 0.0487 | 0.0599 | 0.0451 | 3.56 |
| Cl a | 0.2996 | 0.2716 | 0.6308 | 0.0361 | 0.0470 | 0.0611 | 0.0481 | 3.79 |
| Cl a | 0.6883 | 0.2410 | 0.6904 | 0.0234 | 0.0344 | 0.0525 | 0.0368 | 2.90 |
| Cl a | 0.5740 | 0.5142 | 0.8409 | 0.0243 | 0.0487 | 0.1492 | 0.0741 | 5.85 |
| Cl a | 0.6584 | 0.6631 | 0.1473 | 0.0275 | 0.0455 | 0.1019 | 0.0583 | 4.60 |
| Cl a | 0.9245 | 0.5503 | 0.8024 | 0.0239 | 0.0306 | 0.1443 | 0.0663 | 5.23 |
| Cl a | 0.8393 | 0.6443 | 0.3892 | 0.0219 | 0.0309 | 0.0362 | 0.0297 | 2.34 |
| Cl a | 0.9866 | 0.1215 | 0.7876 | 0.0257 | 0.0451 | 0.0636 | 0.0448 | 3.54 |
| Cl a | 0.3187 | 0.2822 | 0.9685 | 0.0266 | 0.0533 | 0.0983 | 0.0594 | 4.69 |
| Cl a | 0.2888 | 0.5882 | 0.1689 | 0.0302 | 0.0512 | 0.4215 | 0.1676 | 13.24 |
| Cl a | 0.2406 | 0.5588 | 0.8891 | 0.0262 | 0.0375 | 0.1773 | 0.0803 | 6.34 |
| Cl a | 0.3313 | 0.9456 | 0.1437 | 0.0279 | 0.0419 | 0.0521 | 0.0406 | 3.21 |
| Cl a | 0.0273 | 0.8459 | 0.2580 | 0.0250 | 0.0580 | 0.0734 | 0.0522 | 4.12 |
| Cl a | 0.0660 | 0.0877 | 0.1084 | 0.0262 | 0.0343 | 0.0523 | 0.0376 | 2.97 |
| Cl a | 0.4487 | 0.0363 | 0.4384 | 0.0279 | 0.0529 | 0.0720 | 0.0509 | 4.02 |
| Cl a | 0.2922 | 0.2777 | 0.3454 | 0.0243 | 0.0421 | 0.0699 | 0.0454 | 3.58 |
| K a | 0.1636 | 0.6648 | 0.3864 | 0.0375 | 0.0437 | 0.0778 | 0.0530 | 4.19 |
| K a | 0.4168 | 0.0471 | 0.7113 | 0.0342 | 0.0395 | 0.0839 | 0.0525 | 4.15 |
| Ag a | 0.0767 | 0.1027 | 0.3308 | 0.0415 | 0.0514 | 0.1206 | 0.0712 | 5.62 |
| Ag a | 0.4091 | 0.1716 | 0.1078 | 0.0470 | 0.0644 | 0.1082 | 0.0732 | 5.78 |
| Sn a | 0.8043 | 0.1148 | 0.0277 | 0.0189 | 0.0322 | 0.0329 | 0.0280 | 2.21 |
| Sn a | 0.9009 | 0.3821 | 0.4969 | 0.0204 | 0.0339 | 0.0345 | 0.0296 | 2.34 |
| Sn a | 0.0081 | 0.8929 | 0.7201 | 0.0186 | 0.0307 | 0.0330 | 0.0274 | 2.17 |
| Sn a | 0.5972 | 0.6897 | 0.5935 | 0.0195 | 0.0237 | 0.0319 | 0.0251 | 1.98 |
| Sn a | 0.7525 | 0.4034 | 0.8680 | 0.0185 | 0.0305 | 0.0387 | 0.0292 | 2.31 |
| Sn a | 0.7818 | 0.5063 | 0.1966 | 0.0181 | 0.0308 | 0.0327 | 0.0272 | 2.15 |
| Sn a | 0.1591 | 0.4311 | 0.0096 | 0.0194 | 0.0315 | 0.0494 | 0.0335 | 2.64 |
| Sn a | 0.0927 | 0.8425 | 0.0597 | 0.0272 | 0.0318 | 0.0485 | 0.0359 | 2.83 |
| Sn a | 0.4472 | 0.2738 | 0.4919 | 0.0185 | 0.0280 | 0.0456 | 0.0307 | 2.43 |
| Au a | 0.9021 | 0.3718 | 0.0314 | 0.0190 | 0.0230 | 0.0283 | 0.0234 | 1.85 |
| Au a | 0.6668 | 0.4483 | 0.5497 | 0.0184 | 0.0218 | 0.0307 | 0.0237 | 1.87 |
| Au a | 0.8377 | 0.6681 | 0.6669 | 0.0184 | 0.0264 | 0.0428 | 0.0292 | 2.31 |
| Tl a | 0.5071 | 0.7820 | 0.9813 | 0.0332 | 0.0412 | 0.0571 | 0.0438 | 3.46 |
| Tl a | 0.7197 | 0.9034 | 0.3652 | 0.0340 | 0.0474 | 0.0785 | 0.0533 | 4.21 |

| T (K) | Mean U of Cl | Mean U of K | Mean U of Ag | Mean U of Sn | Mean U of Au | Mean U of Tl |
| --- | --- | --- | --- | --- | --- | --- |
| 0 | 0.0052 | 0.0058 | 0.0043 | 0.0022 | 0.0017 | 0.0027 |
| 100 | 0.0183 | 0.0185 | 0.0244 | 0.0101 | 0.0087 | 0.0164 |
| 200 | 0.0350 | 0.0355 | 0.0482 | 0.0198 | 0.0170 | 0.0324 |
| 300 | 0.0521 | 0.0528 | 0.0722 | 0.0296 | 0.0254 | 0.0486 |
| 400 | 0.0693 | 0.0702 | 0.0962 | 0.0394 | 0.0339 | 0.0647 |
| 600 | 0.1037 | 0.1050 | 0.1442 | 0.0591 | 0.0508 | 0.0970 |
| 900 | 0.1553 | 0.1574 | 0.2162 | 0.0886 | 0.0761 | 0.1455 |

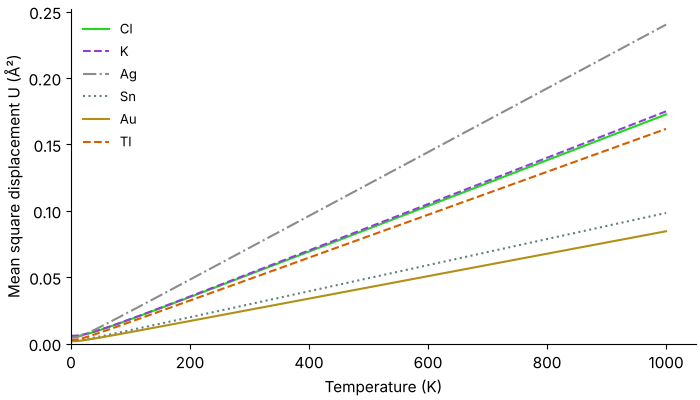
The harmonic mean square displacement along one direction in S6, averaged over directions and over each element's atoms. What remains at 0 K is zero-point motion.

### The strongest X-ray line, worked through

For 1 0 0, d = 10.0101 Å, so 2θ = 8.83° and sin θ/λ = 0.0499 per Å. Each element's sum is over its atoms in the calculated cell of 45, and holds their phases and thermal factors.

| Element | f (electrons) | Sum, real part | Imaginary part |
| --- | --- | --- | --- |
| Cl | 16.51 | −0.417 | 1.691 |
| K | 18.21 | −0.348 | 1.345 |
| Ag | 46.14 | 0.047 | 0.988 |
| Sn | 48.94 | 1.959 | −2.295 |
| Au | 77.94 | 0.837 | −2.286 |
| Tl | 79.81 | −1.177 | −1.011 |

Adding f times each sum gives |F| = 278.9 electrons. The line's strength is |F|² times the number of equivalent reflections, 2, times the Lorentz and polarisation factor (1 + cos²2θ)/(sin²θ·cos θ) = 334.8. Neutrons have the same form without the factor 1 + cos²2θ.

### Lines

From 2θ = 3.1° to 70°, 851 distinct reflections reach 1% of the strongest for X-rays or for neutrons. These are the 150 strongest. Reflections that overlap are listed apart.

| h k l | d (Å) | 2θ (°) | Equivalents | X-ray F (electrons) | X-ray strength (strongest = 100) | Neutron F (fm) | Neutron strength (strongest = 100) |
| --- | --- | --- | --- | --- | --- | --- | --- |
| 1 0 0 | 10.0101 | 8.83 | 2 | 278.9 | 100.0 | 14.0 | 11.1 |
| 0 1 −1 | 9.1249 | 9.69 | 2 | 152.6 | 24.8 | 21.6 | 21.9 |
| 1 0 −1 | 8.0955 | 10.92 | 2 | 135.0 | 15.2 | 8.4 | 2.6 |
| 1 −1 1 | 7.1649 | 12.34 | 2 | 168.7 | 18.6 | 7.8 | 1.8 |
| 1 1 0 | 6.4625 | 13.69 | 2 | 191.0 | 19.3 | 17.1 | 7.0 |
| −1 1 1 | 6.1811 | 14.32 | 2 | 288.9 | 40.3 | 16.8 | 6.2 |
| 0 0 2 | 6.1293 | 14.44 | 2 | 271.9 | 35.1 | 11.8 | 3.0 |
| 0 1 −2 | 6.0577 | 14.61 | 2 | 246.4 | 28.2 | 3.0 | 0.2 |
| 1 −1 2 | 5.2635 | 16.83 | 2 | 358.1 | 44.5 | 35.8 | 20.2 |
| 1 1 −2 | 5.1054 | 17.36 | 2 | 99.0 | 3.2 | 26.1 | 10.1 |
| 1 −2 1 | 4.9323 | 17.97 | 2 | 207.8 | 13.1 | 5.8 | 0.5 |
| 1 −2 0 | 4.8495 | 18.28 | 2 | 205.3 | 12.4 | 21.3 | 6.1 |
| 0 1 2 | 4.6553 | 19.05 | 2 | 92.1 | 2.3 | 32.4 | 13.0 |
| 2 −1 1 | 4.6172 | 19.21 | 2 | 43.9 | 0.5 | 29.1 | 10.3 |
| −2 1 1 | 4.4345 | 20.01 | 2 | 283.2 | 19.5 | 11.6 | 1.5 |
| 0 1 −3 | 4.2333 | 20.97 | 2 | 388.7 | 33.4 | 16.0 | 2.6 |
| 2 1 −1 | 4.1904 | 21.19 | 2 | 275.6 | 16.4 | 25.5 | 6.6 |
| 2 1 0 | 4.1605 | 21.34 | 2 | 279.1 | 16.6 | 45.6 | 20.7 |
| 1 2 0 | 4.1499 | 21.39 | 2 | 193.7 | 7.9 | 39.9 | 15.7 |
| 2 0 −2 | 4.0477 | 21.94 | 2 | 38.9 | 0.3 | 33.9 | 10.8 |
| 1 1 2 | 3.9917 | 22.25 | 2 | 98.7 | 1.9 | 36.3 | 12.1 |
| 1 2 −2 | 3.9828 | 22.30 | 2 | 264.1 | 13.5 | 49.2 | 22.1 |
| 2 −2 0 | 3.9318 | 22.60 | 2 | 295.4 | 16.5 | 39.2 | 13.6 |
| 2 −1 2 | 3.9253 | 22.63 | 2 | 219.7 | 9.1 | 43.7 | 16.9 |
| 1 1 −3 | 3.9061 | 22.75 | 2 | 284.1 | 15.0 | 34.9 | 10.7 |
| 1 0 −3 | 3.9001 | 22.78 | 2 | 253.7 | 12.0 | 12.5 | 1.4 |
| 1 −1 3 | 3.8919 | 22.83 | 2 | 319.5 | 18.9 | 40.7 | 14.4 |
| −2 1 2 | 3.7066 | 23.99 | 2 | 259.5 | 11.2 | 31.6 | 7.9 |
| 1 2 1 | 3.6384 | 24.45 | 2 | 248.9 | 9.9 | 42.3 | 13.6 |
| 1 −3 1 | 3.4734 | 25.63 | 2 | 111.3 | 1.8 | 42.3 | 12.5 |
| 0 3 −1 | 3.4670 | 25.67 | 2 | 302.1 | 13.2 | 16.2 | 1.8 |
| −1 2 2 | 3.4243 | 26.00 | 2 | 295.9 | 12.3 | 21.7 | 3.2 |
| 1 2 −3 | 3.4201 | 26.03 | 2 | 99.5 | 1.4 | 52.1 | 18.4 |
| 0 2 2 | 3.4135 | 26.08 | 2 | 265.7 | 9.9 | 14.8 | 1.5 |
| 1 −3 0 | 3.3515 | 26.58 | 2 | 158.8 | 3.4 | 91.2 | 54.1 |
| 2 2 −1 | 3.3290 | 26.76 | 2 | 87.8 | 1.0 | 93.4 | 56.1 |
| 2 0 −3 | 3.3049 | 26.96 | 2 | 164.1 | 3.5 | 78.1 | 38.6 |
| 3 0 −1 | 3.2907 | 27.08 | 2 | 59.8 | 0.5 | 42.0 | 11.1 |
| 3 −1 1 | 3.2565 | 27.37 | 2 | 154.3 | 3.0 | 47.1 | 13.7 |
| −3 1 1 | 3.2361 | 27.54 | 2 | 140.9 | 2.5 | 58.2 | 20.6 |
| 2 2 0 | 3.2312 | 27.58 | 2 | 183.5 | 4.2 | 67.8 | 27.9 |
| 2 −1 3 | 3.2241 | 27.65 | 2 | 66.0 | 0.5 | 78.0 | 36.8 |
| 0 1 −4 | 3.2000 | 27.86 | 2 | 185.9 | 4.2 | 63.6 | 24.0 |
| 2 2 −2 | 3.1944 | 27.91 | 2 | 287.1 | 10.0 | 73.1 | 31.7 |
| 2 1 2 | 3.1728 | 28.10 | 2 | 200.4 | 4.8 | 56.2 | 18.5 |
| 3 0 1 | 3.1528 | 28.28 | 2 | 292.0 | 10.0 | 28.5 | 4.7 |
| 1 1 3 | 3.1291 | 28.50 | 2 | 107.5 | 1.3 | 97.4 | 54.0 |
| 2 −3 1 | 3.1228 | 28.56 | 2 | 149.8 | 2.6 | 57.0 | 18.5 |
| 1 3 −1 | 3.1090 | 28.69 | 2 | 285.7 | 9.3 | 51.7 | 15.0 |
| 2 −2 3 | 3.0935 | 28.84 | 2 | 139.4 | 2.2 | 76.9 | 33.0 |
| 1 1 −4 | 3.0711 | 29.05 | 2 | 230.2 | 5.9 | 81.9 | 36.9 |
| 2 −3 0 | 3.0527 | 29.23 | 2 | 271.4 | 8.1 | 111.6 | 67.7 |
| −2 1 3 | 3.0425 | 29.33 | 2 | 269.8 | 7.9 | 49.0 | 12.9 |
| 2 0 3 | 3.0420 | 29.34 | 2 | 221.2 | 5.3 | 59.6 | 19.2 |
| 0 3 −3 | 3.0416 | 29.34 | 2 | 47.5 | 0.2 | 58.0 | 18.1 |
| 3 −2 1 | 3.0408 | 29.35 | 2 | 158.3 | 2.7 | 67.6 | 24.6 |
| 3 0 −2 | 3.0403 | 29.35 | 2 | 248.3 | 6.7 | 61.3 | 20.3 |
| 0 2 −4 | 3.0289 | 29.47 | 2 | 292.2 | 9.2 | 86.2 | 39.8 |
| 1 −1 4 | 3.0254 | 29.50 | 2 | 135.5 | 2.0 | 46.8 | 11.7 |
| 1 −3 3 | 3.0078 | 29.68 | 2 | 346.0 | 12.7 | 97.4 | 50.0 |
| 1 0 −4 | 3.0022 | 29.73 | 2 | 126.2 | 1.7 | 99.6 | 52.1 |
| 2 −3 2 | 3.0003 | 29.75 | 2 | 93.8 | 0.9 | 43.4 | 9.9 |
| 0 3 1 | 2.9944 | 29.81 | 2 | 192.0 | 3.9 | 92.9 | 45.2 |
| 3 1 0 | 2.9940 | 29.82 | 2 | 331.4 | 11.6 | 129.1 | 87.2 |
| 3 −1 2 | 2.9661 | 30.10 | 2 | 176.2 | 3.2 | 50.6 | 13.2 |
| 2 2 1 | 2.9536 | 30.24 | 2 | 260.9 | 7.0 | 63.5 | 20.6 |
| −3 1 2 | 2.9355 | 30.43 | 2 | 113.4 | 1.3 | 48.3 | 11.8 |
| −3 2 1 | 2.9014 | 30.79 | 2 | 256.7 | 6.5 | 129.1 | 82.1 |
| 3 1 −2 | 2.8811 | 31.02 | 2 | 117.5 | 1.3 | 52.2 | 13.3 |
| 1 0 4 | 2.8635 | 31.21 | 2 | 157.3 | 2.4 | 69.1 | 23.0 |
| 3 0 2 | 2.8319 | 31.57 | 2 | 164.6 | 2.5 | 121.9 | 69.9 |
| −2 3 1 | 2.8241 | 31.66 | 2 | 127.4 | 1.5 | 48.8 | 11.1 |
| 0 2 3 | 2.7892 | 32.06 | 2 | 213.7 | 4.1 | 148.0 | 100.0 |
| 2 −3 3 | 2.7426 | 32.62 | 2 | 407.0 | 14.4 | 76.6 | 26.0 |
| 2 1 −4 | 2.7283 | 32.80 | 2 | 193.0 | 3.2 | 58.1 | 14.8 |
| 2 0 −4 | 2.7178 | 32.93 | 2 | 446.4 | 16.9 | 138.4 | 83.2 |
| 0 3 −4 | 2.6678 | 33.56 | 2 | 303.7 | 7.5 | 119.5 | 59.9 |
| 2 −1 4 | 2.6649 | 33.60 | 2 | 160.4 | 2.1 | 65.6 | 18.0 |
| −1 3 2 | 2.6609 | 33.65 | 2 | 117.2 | 1.1 | 52.3 | 11.4 |
| 3 −3 1 | 2.6522 | 33.77 | 2 | 406.1 | 13.3 | 110.1 | 50.2 |
| 2 3 −1 | 2.6382 | 33.95 | 2 | 108.9 | 0.9 | 64.6 | 17.1 |
| 3 1 −3 | 2.6271 | 34.10 | 2 | 234.6 | 4.3 | 56.0 | 12.8 |
| 3 −1 3 | 2.6141 | 34.28 | 2 | 203.9 | 3.2 | 51.3 | 10.6 |
| 1 −4 2 | 2.6058 | 34.39 | 2 | 140.9 | 1.5 | 90.0 | 32.5 |
| 0 4 −1 | 2.5905 | 34.60 | 2 | 224.5 | 3.8 | 81.8 | 26.5 |
| −3 1 3 | 2.5827 | 34.71 | 2 | 170.8 | 2.2 | 70.6 | 19.7 |
| 0 4 −2 | 2.5812 | 34.73 | 2 | 161.8 | 2.0 | 60.7 | 14.5 |
| 3 −2 3 | 2.5756 | 34.80 | 2 | 269.1 | 5.5 | 115.2 | 52.0 |
| 3 2 −2 | 2.5572 | 35.06 | 2 | 109.7 | 0.9 | 54.2 | 11.4 |
| 2 2 −4 | 2.5527 | 35.13 | 2 | 178.4 | 2.3 | 68.8 | 18.2 |
| 2 3 0 | 2.5487 | 35.18 | 2 | 83.7 | 0.5 | 51.8 | 10.3 |
| 1 −4 0 | 2.5344 | 35.39 | 2 | 195.3 | 2.8 | 57.5 | 12.6 |
| −2 1 4 | 2.5271 | 35.49 | 2 | 269.1 | 5.2 | 68.3 | 17.6 |
| −4 1 1 | 2.4993 | 35.90 | 2 | 155.3 | 1.7 | 74.9 | 20.8 |
| 2 −4 1 | 2.4953 | 35.96 | 2 | 182.0 | 2.3 | 51.4 | 9.8 |
| 4 0 −1 | 2.4936 | 35.99 | 2 | 147.0 | 1.5 | 70.2 | 18.2 |
| 4 −1 1 | 2.4872 | 36.08 | 2 | 214.9 | 3.2 | 56.3 | 11.6 |
| 3 0 3 | 2.4838 | 36.13 | 2 | 248.4 | 4.3 | 52.8 | 10.2 |
| 1 −2 5 | 2.4359 | 36.87 | 2 | 273.1 | 4.9 | 71.9 | 18.2 |
| 4 0 1 | 2.4124 | 37.24 | 2 | 158.8 | 1.6 | 66.2 | 15.2 |
| 3 2 −3 | 2.4069 | 37.33 | 2 | 133.6 | 1.2 | 66.9 | 15.4 |
| 1 4 −1 | 2.4031 | 37.39 | 2 | 240.8 | 3.7 | 60.5 | 12.6 |
| 4 0 −2 | 2.3885 | 37.63 | 2 | 112.5 | 0.8 | 58.8 | 11.7 |
| −4 1 2 | 2.3618 | 38.07 | 2 | 364.4 | 8.2 | 54.8 | 10.0 |
| 1 4 0 | 2.3139 | 38.89 | 2 | 473.0 | 13.2 | 118.9 | 45.3 |
| 0 4 −4 | 2.2812 | 39.47 | 2 | 298.9 | 5.1 | 65.8 | 13.5 |
| 3 −1 4 | 2.2802 | 39.49 | 2 | 281.6 | 4.5 | 58.6 | 10.7 |
| 4 0 2 | 2.2513 | 40.02 | 2 | 383.6 | 8.1 | 67.7 | 13.9 |
| 0 1 5 | 2.2358 | 40.31 | 2 | 250.6 | 3.4 | 64.5 | 12.5 |
| 0 1 −6 | 2.1257 | 42.49 | 2 | 190.0 | 1.7 | 83.9 | 19.3 |
| 2 3 −5 | 2.0598 | 43.92 | 2 | 134.4 | 0.8 | 62.8 | 10.2 |
| 2 −5 1 | 2.0463 | 44.23 | 2 | 332.6 | 4.9 | 68.8 | 12.1 |
| 3 3 1 | 2.0393 | 44.39 | 2 | 203.9 | 1.8 | 64.2 | 10.5 |
| 4 2 −3 | 2.0157 | 44.93 | 2 | 236.4 | 2.4 | 67.7 | 11.4 |
| 4 1 −4 | 1.9965 | 45.39 | 2 | 336.0 | 4.7 | 92.3 | 20.7 |
| 0 5 0 | 1.9922 | 45.49 | 2 | 173.6 | 1.3 | 80.5 | 15.7 |
| 4 −4 2 | 1.9665 | 46.12 | 2 | 365.8 | 5.4 | 87.7 | 18.3 |
| 4 −4 0 | 1.9659 | 46.14 | 2 | 227.7 | 2.1 | 65.2 | 10.1 |
| −3 4 2 | 1.9590 | 46.31 | 2 | 215.5 | 1.9 | 89.0 | 18.7 |
| −1 4 3 | 1.9312 | 47.02 | 2 | 279.2 | 3.0 | 69.8 | 11.2 |
| 5 1 −1 | 1.9102 | 47.56 | 2 | 436.3 | 7.2 | 76.9 | 13.3 |
| 4 2 −4 | 1.8974 | 47.90 | 2 | 308.6 | 3.5 | 92.6 | 19.1 |
| 3 3 2 | 1.8942 | 47.99 | 2 | 244.3 | 2.2 | 84.3 | 15.7 |
| 3 −5 3 | 1.8734 | 48.56 | 2 | 122.8 | 0.5 | 78.5 | 13.4 |
| 5 0 2 | 1.8574 | 49.00 | 2 | 309.5 | 3.4 | 69.9 | 10.4 |
| 2 3 −6 | 1.8506 | 49.19 | 2 | 268.9 | 2.5 | 83.4 | 14.8 |
| −3 3 4 | 1.8500 | 49.21 | 2 | 216.3 | 1.6 | 97.5 | 20.2 |
| 5 −3 2 | 1.8444 | 49.37 | 2 | 107.1 | 0.4 | 68.0 | 9.8 |
| 2 0 6 | 1.8381 | 49.55 | 2 | 329.2 | 3.7 | 98.8 | 20.5 |
| 1 −5 5 | 1.8328 | 49.70 | 2 | 295.9 | 3.0 | 75.5 | 11.9 |
| 1 1 6 | 1.8254 | 49.92 | 2 | 226.3 | 1.7 | 75.2 | 11.7 |
| 1 −2 7 | 1.7900 | 50.98 | 2 | 176.8 | 1.0 | 89.3 | 16.0 |
| 3 4 −4 | 1.7900 | 50.98 | 2 | 252.4 | 2.0 | 92.5 | 17.1 |
| 5 2 −2 | 1.7605 | 51.89 | 2 | 258.6 | 2.1 | 87.1 | 14.7 |
| 4 −1 5 | 1.7555 | 52.05 | 2 | 230.9 | 1.6 | 78.2 | 11.8 |
| 3 −3 6 | 1.7545 | 52.09 | 2 | 83.2 | 0.2 | 73.5 | 10.4 |
| 3 3 3 | 1.7400 | 52.55 | 2 | 298.3 | 2.7 | 134.8 | 34.6 |
| 2 1 −7 | 1.7368 | 52.66 | 2 | 373.3 | 4.2 | 82.1 | 12.8 |
| 2 5 −4 | 1.7362 | 52.68 | 2 | 275.6 | 2.3 | 71.9 | 9.8 |
| −1 4 4 | 1.7349 | 52.72 | 2 | 354.0 | 3.7 | 83.4 | 13.2 |
| 2 −6 3 | 1.7169 | 53.32 | 2 | 120.8 | 0.4 | 74.6 | 10.4 |
| −6 1 1 | 1.6923 | 54.15 | 2 | 161.1 | 0.7 | 92.7 | 15.6 |
| 3 −5 5 | 1.6845 | 54.42 | 2 | 250.2 | 1.7 | 88.7 | 14.2 |
| 2 3 −7 | 1.6630 | 55.19 | 2 | 197.7 | 1.0 | 80.3 | 11.4 |
| 2 5 −5 | 1.6546 | 55.49 | 2 | 193.1 | 1.0 | 86.2 | 13.0 |
| −1 1 7 | 1.6537 | 55.53 | 2 | 140.4 | 0.5 | 84.2 | 12.4 |
| 5 −5 1 | 1.5927 | 57.85 | 2 | 282.1 | 1.9 | 89.9 | 13.2 |
| 1 −5 7 | 1.5562 | 59.34 | 2 | 213.0 | 1.0 | 86.1 | 11.7 |
| 1 3 6 | 1.4988 | 61.86 | 2 | 135.8 | 0.4 | 86.2 | 11.0 |
| 0 5 4 | 1.4859 | 62.45 | 2 | 141.5 | 0.4 | 97.0 | 13.7 |

## Limits

As a test, six supercells were drawn from the harmonic phonons' own distribution of displacements, with zero-point motion. This is the rms force that the harmonic constants miss in them, as a share of the whole, at the first of 100, 300 and 600 K where it passes 40%. The test's supercell is smaller than the phonons', and has harmonic constants of its own. A large share need not shift an element's mean frequency much.

| T (K) | All atoms of S6 | Cl | K | Ag | Sn | Au | Tl |
| --- | --- | --- | --- | --- | --- | --- | --- |
| 100 | 22% | 23% | 35% | 41% | 20% | 17% | 32% |
| 300 | 45% | 47% | 66% | 68% | 38% | 31% | 54% |

Texture, absorption, anomalous scattering and diffuse scattering are left out. No thermal expansion could be calculated for S6, so its cell is the static one, and a warm sample's lines would shift. With the force constants interpolated between the supercell's own wave vectors, S6 has imaginary modes down to 0.31i THz, which are left out of any sum that meets them. At q = (1/2, 1/2, 1/2) in the conventional cell's reciprocal axes, interpolation gives 0.30i THz, and a supercell that holds that wave vector gives 0.32i THz. So the structure may distort when cold, and values that hang on the lowest modes are unsure. In S6 45% of the rms force at 300 K isn't harmonic, so its values at that temperature and above are rough. For Ag in S6 41% of the rms force isn't harmonic at 100 K, so that element's motion is rough from there. No separate long-range electric term is added to the phonons, so the splitting of longitudinal from transverse optical modes is missing at Γ and rough near it.
